# Inelastic neutron scattering: Ta4Se3O19, polymorph S2

The nominal charges in Ta4Se3O19 are Ta +5, Se +6 and O -2.

The phonons here are calculated in the learned interatomic potential that was used for the structure search.

A neutron that creates a phonon loses that phonon's energy, so the scattering at each momentum transfer Q maps the spectrum. For one mode of angular frequency ω and eigenvector e, the strength is |Σ b·exp(−Q·U·Q/2)·(Q·e)/√m|²·(n + 1)·ħ/(2ω). Σ runs over the primitive cell's N atoms, b is the natural element's coherent scattering length in pymatgen's table, U the atom's mean square displacement, m its mass and n the mode's occupation. The dynamical matrix is taken at Q with the atoms' positions in its phases, so e already holds the phase factor through which the atoms interfere. S(Q, E) is the sum of the strengths in an energy bin, averaged over the directions of Q, and divided by N and by the bin's width. Modes under 0.1 THz are left out.

## Polymorph S2

The phonons are the learned potential's, from a supercell of 2964 atoms. In each of 40 shells of Q, 0.25 1/Å thick, 100 vectors were drawn at random. The table gives S(Q, E) in thousandths of fm² per meV and atom, averaged over ranges of Q in 1/Å. Empty rows are skipped. Below the optical modes the scattering comes from few of the vectors, and is the least sure. Warming fills the low modes, but its thermal factor also weakens every one-phonon line, so the warm spectrum can lie under the cold one at high energies.

| Energy (meV) | 20 K, Q 0 to 2 | 20 K, Q 2 to 4 | 20 K, Q 4 to 6 | 20 K, Q 6 to 8 | 20 K, Q 8 to 10 | 300 K, Q 2 to 10 |
| --- | --- | --- | --- | --- | --- | --- |
| 0.0 to 2.6 | 0.4 | 7.0 | 11.1 | 20.9 | 42.8 | 147.3 |
| 2.6 to 5.2 | 1.7 | 10.6 | 35.2 | 55.2 | 81.7 | 154.0 |
| 5.2 to 7.8 | 4.4 | 27.5 | 94.2 | 168.6 | 207.3 | 293.6 |
| 7.8 to 10.4 | 3.6 | 27.1 | 81.3 | 144.3 | 194.4 | 220.8 |
| 10.4 to 12.9 | 3.9 | 29.5 | 85.2 | 140.7 | 192.5 | 173.6 |
| 12.9 to 15.5 | 3.5 | 31.7 | 87.7 | 141.6 | 199.1 | 151.1 |
| 15.5 to 18.1 | 3.2 | 25.6 | 69.0 | 115.1 | 167.7 | 114.9 |
| 18.1 to 20.7 | 3.1 | 23.7 | 63.4 | 104.2 | 149.1 | 97.0 |
| 20.7 to 23.3 | 2.5 | 20.7 | 56.3 | 95.0 | 136.3 | 82.8 |
| 23.3 to 25.9 | 2.0 | 16.9 | 46.4 | 78.5 | 114.9 | 70.6 |
| 25.9 to 28.5 | 1.4 | 13.8 | 37.6 | 63.8 | 93.8 | 55.7 |
| 28.5 to 31.1 | 1.2 | 11.6 | 31.6 | 54.2 | 78.4 | 44.8 |
| 31.1 to 33.6 | 1.2 | 11.6 | 30.4 | 53.5 | 78.7 | 42.5 |
| 33.6 to 36.2 | 1.2 | 10.6 | 28.9 | 50.1 | 74.2 | 38.6 |
| 36.2 to 38.8 | 1.6 | 12.3 | 31.3 | 55.3 | 81.6 | 41.3 |
| 38.8 to 41.4 | 1.3 | 9.8 | 24.9 | 43.1 | 65.3 | 32.0 |
| 41.4 to 44.0 | 1.6 | 10.8 | 26.8 | 46.9 | 72.6 | 33.5 |
| 44.0 to 46.6 | 1.0 | 6.6 | 17.2 | 31.2 | 45.9 | 21.5 |
| 46.6 to 49.2 | 1.2 | 7.1 | 18.4 | 31.2 | 45.2 | 21.3 |
| 49.2 to 51.8 | 1.0 | 6.2 | 15.3 | 27.9 | 44.1 | 19.5 |
| 51.8 to 54.4 | 1.3 | 7.2 | 18.8 | 33.1 | 49.3 | 22.4 |
| 54.4 to 56.9 | 1.3 | 6.6 | 16.3 | 29.9 | 44.5 | 19.5 |
| 56.9 to 59.5 | 0.9 | 5.2 | 13.5 | 24.5 | 37.2 | 15.8 |
| 59.5 to 62.1 | 1.0 | 5.0 | 12.3 | 22.9 | 34.4 | 14.4 |
| 62.1 to 64.7 | 0.7 | 3.4 | 9.3 | 15.5 | 24.6 | 10.1 |
| 64.7 to 67.3 | 0.1 | 0.5 | 0.8 | 1.9 | 2.5 | 1.2 |
| 67.3 to 69.9 | 0.3 | 2.0 | 5.2 | 9.4 | 12.8 | 5.8 |
| 69.9 to 72.5 | 0.1 | 0.6 | 1.8 | 2.6 | 4.6 | 2.0 |
| 72.5 to 75.1 | 0.6 | 4.0 | 10.5 | 18.8 | 27.9 | 12.4 |
| 75.1 to 77.7 | 0.2 | 2.0 | 5.3 | 9.4 | 14.7 | 6.4 |
| 77.7 to 80.2 | 0.1 | 1.4 | 3.3 | 5.7 | 9.5 | 4.1 |
| 80.2 to 82.8 | 0.1 | 1.2 | 2.8 | 5.0 | 7.5 | 3.2 |
| 82.8 to 85.4 | 0.1 | 1.1 | 2.8 | 5.0 | 7.3 | 3.1 |
| 85.4 to 88.0 | 0.1 | 1.0 | 2.2 | 4.3 | 6.4 | 2.6 |
| 88.0 to 90.6 | 0.3 | 2.4 | 5.3 | 10.0 | 14.7 | 6.0 |
| 90.6 to 93.2 | 0.3 | 2.4 | 5.5 | 10.8 | 15.2 | 6.2 |
| 93.2 to 95.8 | 0.1 | 0.9 | 2.0 | 4.0 | 5.6 | 2.3 |
| 95.8 to 98.4 | 0.0 | 0.0 | 0.0 | 0.1 | 0.2 | 0.1 |
| 98.4 to 100.9 | 0.0 | 0.5 | 1.0 | 1.9 | 3.2 | 1.3 |
| 100.9 to 103.5 | 0.2 | 1.6 | 3.9 | 6.9 | 9.6 | 4.2 |
| 103.5 to 106.1 | 0.2 | 1.6 | 3.3 | 6.8 | 9.3 | 4.0 |
| 106.1 to 108.7 | 0.3 | 2.1 | 4.8 | 9.1 | 13.8 | 5.7 |
| 108.7 to 111.3 | 0.4 | 1.9 | 4.5 | 9.2 | 13.6 | 5.5 |
| 111.3 to 113.9 | 0.6 | 2.1 | 5.2 | 10.7 | 15.5 | 6.3 |
| 113.9 to 116.5 | 0.2 | 0.9 | 2.4 | 4.6 | 6.7 | 2.7 |
| 116.5 to 119.1 | 0.2 | 0.8 | 2.1 | 4.0 | 6.0 | 2.5 |
| 119.1 to 121.7 | 0.4 | 1.5 | 3.6 | 7.2 | 10.3 | 4.3 |
| 121.7 to 124.2 | 0.5 | 1.8 | 4.0 | 8.3 | 12.5 | 5.1 |
| 124.2 to 126.8 | 0.3 | 1.5 | 3.2 | 6.5 | 9.1 | 3.9 |
| 126.8 to 129.4 | 0.2 | 0.8 | 1.8 | 3.8 | 4.8 | 2.1 |
| 129.4 to 132.0 | 0.0 | 0.0 | 0.0 | 0.0 | 0.0 | 0.0 |
| 194.1 to 196.7 | 0.1 | 1.5 | 2.1 | 3.0 | 5.0 | 0.7 |

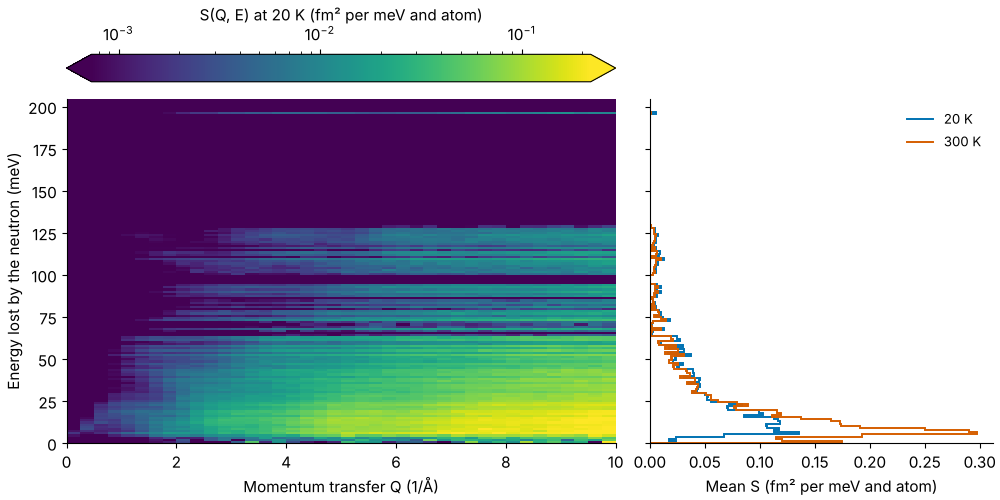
The coherent one-phonon scattering by a powder of S2 at 20 K (left, on a logarithmic scale), and its mean over Q from 2 to 10 1/Å at two temperatures (right). The speckle comes from sampling 100 vectors in each shell of Q.

These are the peaks of the mean spectrum at 20 K. A peak is a bin, 1.29 meV wide, that stands over three combined standard errors above the dip between it and any higher one. The search starts after the first bin that lies wholly above 0.1 THz, and at most the ten highest are listed.

| Energy (meV) | THz | S (fm² per meV and atom) | Standard error of S over ten batches of directions |
| --- | --- | --- | --- |
| 5.8 | 1.41 | 0.1360 | ±0.0034 |
| 12.3 | 2.97 | 0.1188 | ±0.0018 |
| 17.5 | 4.22 | 0.1029 | ±0.0013 |
| 22.6 | 5.48 | 0.0838 | ±0.0010 |
| 34.3 | 8.29 | 0.0460 | ±0.0005 |
| 38.2 | 9.23 | 0.0454 | ±0.0005 |
| 40.8 | 9.86 | 0.0406 | ±0.0006 |
| 47.2 | 11.42 | 0.0301 | ±0.0004 |
| 52.4 | 12.67 | 0.0376 | ±0.0005 |
| 55.0 | 13.30 | 0.0313 | ±0.0004 |

## Limits

As a test, six supercells were drawn from the harmonic phonons' own distribution of displacements, with zero-point motion. This is the rms force that the harmonic constants miss in them, as a share of the whole, at the first of 100, 300 and 600 K where it passes 40%. The test's supercell is smaller than the phonons', and has harmonic constants of its own. A large share need not shift an element's mean frequency much.

| T (K) | All atoms of S2 | O | Se | Ta |
| --- | --- | --- | --- | --- |
| 300 | 47% | 56% | 22% | 24% |

The bars cover the sampling alone. Incoherent scattering, absorption, scattering by several phonons and the modes' widths are left out, as is which Q and E an instrument can reach. With the force constants interpolated between the supercell's own wave vectors, S2 has imaginary modes down to 0.83i THz, which are left out of any sum that meets them. At q = (0, 0, −1/5) in the conventional cell's reciprocal axes, interpolation gives 0.83i THz, and a supercell that holds that wave vector gives 0.49 THz. So that mode is an artefact of the interpolation. False softness tends to overstate the atoms' thermal motion, and makes other values that hang on the lowest modes less sure. In S2 47% of the rms force at 300 K isn't harmonic, so its values at that temperature and above are rough. No separate long-range electric term is added to the phonons, so the splitting of longitudinal from transverse optical modes is missing at Γ and rough near it. The potential has no spins, and magnetic scattering is left out.
